# The electronic structure of MnSn4HN3, state by state (part 2 of 3)

The nominal charges in MnSn4HN3 are Mn +2, Sn +2, H -1 and N -3. A search with a learned interatomic potential found its low states, of which a few were chosen to stand for the rest. The states were relaxed in DFT (VASP 6.6.1, r²SCAN+rVV10, PAW, a cutoff of 600 eV, no spin-orbit coupling and no U), keeping their symmetry. They were picked by the potential's energies, as the lowest states of the close polymorphs and of some unlike ones, with samples of the orderings, so some low states are left out. The relaxations used a coarser k-mesh than the final energies and bands. Spins started parallel, so other magnetic orders weren't tried here. A structure is given by its space group, its conventional cell in Å and degrees, and one atom of each site, with its Wyckoff position and fractional coordinates. Wave vectors and meshes refer to the primitive cell that was calculated, which isn't always the one printed. An atom's neighbours are those within 1.2 times the distance of its nearest, with each distance scaled by the two atoms' covalent radii, and any within the sum of those radii.

F1-SQS, a special quasirandom structure of polymorph F1, has 36 atoms in the cell that was calculated.
Relaxed:
P1; a 8.267, b 8.321, c 10.275, α 67.5, β 80.7, γ 71.6
Mn 0.624 0.193 0.867
Mn 0.724 0.607 0.394
Mn 0.735 0.744 0.046
Mn 0.037 0.416 0.569
Sn 0.225 0.242 0.058
Sn 0.856 0.268 0.274
Sn 0.777 0.250 0.597
Sn 0.977 0.994 0.056
Sn 0.392 0.945 0.841
Sn 0.615 0.001 0.250
Sn 0.472 0.278 0.456
Sn 0.566 0.854 0.577
Sn 0.135 0.697 0.837
Sn 0.376 0.757 0.250
Sn 0.194 0.057 0.440
Sn 0.330 0.608 0.582
Sn 0.485 0.490 0.061
Sn 0.885 0.448 0.831
Sn 0.099 0.514 0.267
Sn 0.974 0.804 0.437
H 0.561 0.533 0.801
H 0.316 0.287 0.798
H 0.059 0.040 0.794
H 0.822 0.789 0.786
N 0.842 0.549 0.224
N 0.624 0.436 0.888
N 0.973 0.256 0.041
N 0.595 0.277 0.237
N 0.369 0.184 0.887
N 0.731 0.998 0.047
N 0.345 0.037 0.229
N 0.120 0.939 0.881
N 0.477 0.750 0.041
N 0.109 0.791 0.225
N 0.876 0.687 0.875
N 0.228 0.500 0.044
Mn has 0 to 4 N at 2.01–2.13 Å; Sn has 0 to 4 N at 2.05–2.46 Å (uncounted ones from 2.54, among them H); H–N contacts of 1.03 Å.
By those neighbours, the Mn polyhedra share corners with one another and form isolated groups; the Sn polyhedra share corners with one another and form isolated groups and sheets. All the bonds between cations and anions together form isolated groups and sheets.
Volume 17.19 Å³/atom. Energy +101.4 meV/atom above DFT's lowest, where the learned potential had +100.5 above its own lowest of these.
On the final k-mesh, 4×5×4, the largest force is 0.064 eV/Å.
It is a metal, with 0.203 states per eV and atom at the Fermi level (0.091 up and 0.112 down), whose weight in the atoms' spheres is 35% Sn p, 22% Mn d, 16% N p, 11% Sn s and 6% Sn d.
The net moment's size is 18.76 μB for the 36 atoms, with Mn 3.99 to 4.15 and Sn -0.12 to 0.06 in the atoms' spheres.
The relaxation and the bands in r²SCAN+rVV10 took 25904 s on 16 CPU cores (AMD EPYC).

F2-1, one ordering of polymorph F2, has 54 atoms in the cell that was calculated.
Its relaxation, from the learned potential's structure, with the volume in Å³/atom, the pressure in GPa, the largest force in eV/Å and the energy in meV/atom above the last step's:
17.636 +0.83 0.458 +2.37
17.951 0.00 0.467 +2.30
17.876 -0.13 0.134 +0.13
17.876 -0.13 0.130 +0.13
17.566 +0.67 0.128 +0.90
17.825 +0.01 0.174 -0.01
17.825 +0.03 0.166 -0.02
17.825 +0.01 0.168 -0.02
17.489 +0.95 0.163 +1.03
17.825 0.00 0.167 -0.02
17.508 +0.90 0.158 +0.88
17.839 -0.07 0.108 0.00
17.825 0.00 0.167 -0.02
17.508 +0.90 0.158 +0.88
17.839 -0.07 0.108 0.00
17.825 0.00 0.167 -0.02
17.508 +0.90 0.158 +0.88
17.839 -0.07 0.108 0.00
The relaxation didn't finish. Its last structure:
P1; a 6.795, b 8.848, c 16.659, α 98.8, β 94.9, γ 101.6
Mn 0.645 0.980 0.504
Mn 0.737 0.938 0.046
Mn 0.974 0.315 0.507
Mn 0.899 0.598 0.057
Mn 0.131 0.812 0.673
Mn 0.811 0.651 0.510
Sn 0.723 0.900 0.870
Sn 0.797 0.805 0.328
Sn 0.645 0.819 0.694
Sn 0.497 0.181 0.865
Sn 0.086 0.285 0.134
Sn 0.145 0.170 0.323
Sn 0.471 0.143 0.691
Sn 0.303 0.647 0.510
Sn 0.826 0.509 0.873
Sn 0.977 0.483 0.334
Sn 0.813 0.491 0.696
Sn 0.136 0.979 0.501
Sn 0.152 0.832 0.847
Sn 0.226 0.921 0.020
Sn 0.321 0.790 0.325
Sn 0.482 0.312 0.508
Sn 0.050 0.228 0.863
Sn 0.592 0.292 0.135
Sn 0.650 0.161 0.330
Sn 0.973 0.151 0.689
Sn 0.383 0.564 0.872
Sn 0.425 0.639 0.142
Sn 0.486 0.480 0.333
Sn 0.304 0.486 0.696
H 0.475 0.932 0.144
H 0.296 0.213 0.008
H 0.174 0.456 0.018
H 0.022 0.878 0.142
H 0.795 0.218 0.008
H 0.533 0.459 0.018
N 0.463 0.856 0.089
N 0.678 0.020 0.633
N 0.849 0.855 0.460
N 0.013 0.360 0.635
N 0.296 0.170 0.062
N 0.189 0.192 0.462
N 0.349 0.690 0.639
N 0.143 0.494 0.076
N 0.016 0.526 0.467
N 0.977 0.842 0.080
N 0.176 0.024 0.630
N 0.351 0.854 0.465
N 0.513 0.354 0.637
N 0.795 0.182 0.063
N 0.686 0.192 0.463
N 0.841 0.689 0.638
N 0.609 0.499 0.075
N 0.517 0.527 0.470
Mn has 3 or 4 N at 2.03–2.11 Å; Sn has 0 to 4 N at 2.03–2.28 Å; H–N contacts of 1.03 Å.
By those neighbours, the Mn polyhedra share corners with one another and form isolated groups and chains; the Sn polyhedra share corners with one another and form isolated groups and sheets. All the bonds between cations and anions together form isolated groups and sheets.

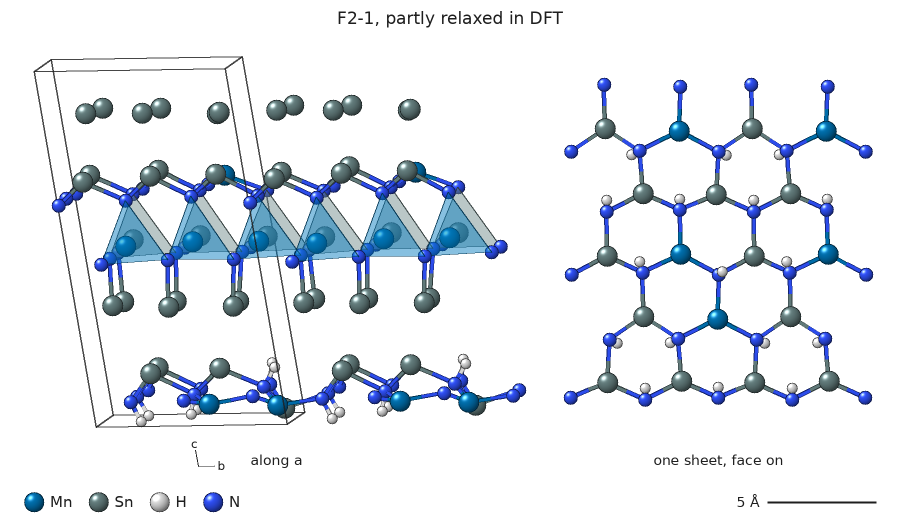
F2-1, partly relaxed in DFT, seen along a (left) and as one sheet, face on (right), with its conventional cell outlined. Polyhedra are drawn round Mn and Sn where four to nine neighbours enclose it.

Volume 17.82 Å³/atom. Energy +9.0 meV/atom above DFT's lowest, where the learned potential had +5.8 above its own lowest of these.
On the final k-mesh, 4×3×2, the largest force is 0.167 eV/Å.
It is a metal, with 0.133 states per eV and atom at the Fermi level (0.072 up and 0.061 down), whose weight in the atoms' spheres is 43% Sn p, 17% Mn d, 16% N p, 11% Sn s and 6% Sn d.
The net moment's size is 29.28 μB for the 54 atoms, with N 0.00 to 0.05, Mn 4.09 to 4.20 and Sn 0.00 to 0.06 in the atoms' spheres.
The relaxation and the bands in r²SCAN+rVV10 took 7103 s on 16 CPU cores (AMD EPYC), not counting earlier runs of it.
The density of states per eV and atom, smeared by 0.1 eV, against the energy in eV from the Fermi level. An orbital's share counts only what lies in the atoms' spheres. Energies with no states are left out. Columns: total, N p, Mn d, Sn s, Sn p, up, down.
-8.0: 0.26 0.05 0.00 0.06 0.01 0.13 0.14
-7.8: 0.24 0.04 0.00 0.06 0.01 0.13 0.12
-7.6: 0.22 0.04 0.00 0.05 0.01 0.11 0.11
-7.4: 0.29 0.06 0.01 0.05 0.02 0.18 0.11
-7.2: 0.39 0.10 0.01 0.06 0.02 0.23 0.16
-7.0: 0.44 0.12 0.01 0.06 0.03 0.21 0.22
-6.8: 0.40 0.10 0.01 0.06 0.03 0.18 0.22
-6.6: 0.36 0.09 0.01 0.06 0.03 0.19 0.17
-6.4: 0.31 0.07 0.01 0.05 0.03 0.14 0.17
-6.2: 0.29 0.08 0.02 0.03 0.03 0.19 0.10
-6.0: 0.35 0.09 0.02 0.03 0.04 0.21 0.14
-5.8: 0.41 0.12 0.02 0.03 0.05 0.20 0.21
-5.6: 0.43 0.13 0.04 0.03 0.05 0.26 0.17
-5.4: 0.41 0.14 0.04 0.02 0.05 0.24 0.18
-5.2: 0.42 0.15 0.05 0.01 0.05 0.23 0.19
-5.0: 0.46 0.16 0.06 0.01 0.05 0.26 0.20
-4.8: 0.57 0.20 0.10 0.01 0.05 0.37 0.20
-4.6: 0.58 0.21 0.10 0.01 0.06 0.40 0.18
-4.4: 0.46 0.17 0.07 0.01 0.05 0.27 0.18
-4.2: 0.54 0.20 0.07 0.01 0.06 0.26 0.27
-4.0: 0.61 0.23 0.08 0.01 0.07 0.30 0.31
-3.8: 0.59 0.21 0.09 0.01 0.06 0.27 0.32
-3.6: 0.54 0.18 0.09 0.01 0.06 0.21 0.32
-3.4: 0.67 0.18 0.20 0.01 0.06 0.33 0.34
-3.2: 0.58 0.14 0.18 0.01 0.06 0.32 0.26
-3.0: 0.38 0.07 0.09 0.01 0.07 0.20 0.18
-2.8: 0.47 0.06 0.14 0.02 0.08 0.30 0.17
-2.6: 0.51 0.06 0.17 0.02 0.09 0.35 0.16
-2.4: 0.44 0.05 0.13 0.02 0.08 0.30 0.14
-2.2: 0.39 0.05 0.09 0.02 0.07 0.26 0.13
-2.0: 0.41 0.06 0.09 0.02 0.08 0.25 0.16
-1.8: 0.36 0.06 0.08 0.02 0.06 0.25 0.12
-1.6: 0.35 0.05 0.08 0.02 0.06 0.24 0.10
-1.4: 0.35 0.05 0.08 0.02 0.06 0.25 0.09
-1.2: 0.34 0.05 0.08 0.02 0.06 0.25 0.09
-1.0: 0.31 0.05 0.08 0.01 0.05 0.24 0.06
-0.8: 0.23 0.04 0.06 0.01 0.04 0.19 0.05
-0.6: 0.19 0.02 0.04 0.01 0.04 0.12 0.07
-0.4: 0.21 0.02 0.04 0.01 0.05 0.13 0.08
-0.2: 0.18 0.02 0.02 0.01 0.05 0.12 0.06
0.0: 0.12 0.01 0.01 0.01 0.03 0.07 0.06
0.2: 0.13 0.01 0.01 0.01 0.03 0.06 0.07
0.4: 0.16 0.01 0.01 0.01 0.04 0.06 0.10
0.6: 0.22 0.02 0.02 0.01 0.06 0.10 0.13
0.8: 0.27 0.02 0.02 0.02 0.06 0.12 0.16
1.0: 0.30 0.03 0.03 0.02 0.06 0.12 0.18
1.2: 0.33 0.03 0.04 0.02 0.06 0.14 0.19
1.4: 0.38 0.03 0.05 0.02 0.07 0.15 0.23
1.6: 0.44 0.04 0.08 0.03 0.08 0.17 0.27
1.8: 0.47 0.04 0.11 0.02 0.08 0.17 0.30
2.0: 0.55 0.04 0.15 0.02 0.09 0.19 0.36
2.2: 0.57 0.04 0.18 0.02 0.09 0.17 0.40
2.4: 0.59 0.04 0.18 0.02 0.09 0.19 0.40
2.6: 0.59 0.04 0.18 0.02 0.09 0.19 0.39
2.8: 0.56 0.04 0.17 0.02 0.09 0.19 0.37
3.0: 0.53 0.04 0.14 0.02 0.10 0.19 0.34
3.2: 0.50 0.04 0.13 0.02 0.09 0.17 0.33
3.4: 0.52 0.05 0.14 0.02 0.09 0.17 0.35
3.6: 0.49 0.05 0.11 0.02 0.10 0.19 0.30
3.8: 0.48 0.05 0.09 0.02 0.11 0.19 0.28
4.0: 0.46 0.05 0.08 0.02 0.11 0.20 0.26
4.2: 0.44 0.05 0.05 0.02 0.11 0.22 0.22
4.4: 0.43 0.05 0.03 0.02 0.11 0.21 0.21
4.6: 0.45 0.05 0.03 0.02 0.12 0.22 0.23
4.8: 0.44 0.05 0.03 0.01 0.12 0.20 0.24
5.0: 0.43 0.05 0.03 0.01 0.12 0.20 0.23

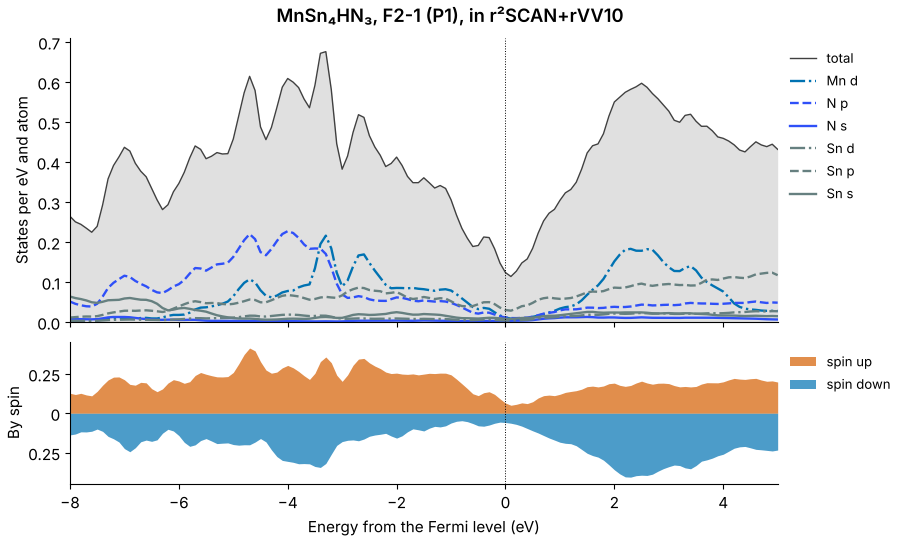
Density of states of F2-1, smeared by 0.1 eV. It is a metal. No bands along a path were calculated for this cell of 54 atoms.

F2-22, an ordering of polymorph F2, has 54 atoms in the cell that was calculated.
The relaxation didn't finish. Its last structure:
P1; a 6.769, b 8.833, c 16.704, α 99.2, β 95.5, γ 101.7
Mn 0.631 0.982 0.504
Mn 0.633 0.816 0.672
Mn 0.956 0.300 0.509
Mn 0.918 0.608 0.058
Mn 0.134 0.814 0.678
Mn 0.466 0.300 0.510
Sn 0.712 0.884 0.845
Sn 0.742 0.938 0.019
Sn 0.772 0.790 0.328
Sn 0.498 0.176 0.864
Sn 0.111 0.302 0.140
Sn 0.128 0.154 0.329
Sn 0.470 0.143 0.690
Sn 0.295 0.638 0.511
Sn 0.826 0.506 0.877
Sn 0.955 0.471 0.328
Sn 0.806 0.486 0.697
Sn 0.129 0.980 0.504
Sn 0.146 0.819 0.848
Sn 0.241 0.936 0.019
Sn 0.299 0.785 0.328
Sn 0.050 0.224 0.866
Sn 0.613 0.303 0.141
Sn 0.629 0.145 0.334
Sn 0.965 0.146 0.691
Sn 0.797 0.638 0.512
Sn 0.382 0.557 0.870
Sn 0.451 0.652 0.145
Sn 0.461 0.468 0.331
Sn 0.306 0.486 0.694
H 0.525 0.952 0.142
H 0.313 0.228 0.013
H 0.193 0.468 0.020
H 0.012 0.906 0.142
H 0.814 0.232 0.011
H 0.552 0.465 0.021
N 0.491 0.872 0.087
N 0.673 0.025 0.632
N 0.836 0.846 0.465
N 0.007 0.354 0.638
N 0.313 0.183 0.066
N 0.171 0.188 0.463
N 0.339 0.685 0.638
N 0.164 0.508 0.078
N 0.001 0.513 0.466
N 0.985 0.859 0.080
N 0.171 0.022 0.632
N 0.335 0.846 0.466
N 0.508 0.353 0.638
N 0.814 0.188 0.064
N 0.670 0.186 0.464
N 0.841 0.684 0.639
N 0.630 0.507 0.079
N 0.503 0.515 0.469
Mn has 3 or 4 N at 2.00–2.13 Å; Sn has 0 to 4 N at 2.04–2.28 Å; H–N contacts of 1.03 Å.
By those neighbours, the Mn polyhedra share corners with one another and form isolated groups and chains; the Sn polyhedra share corners with one another and form isolated groups and sheets. All the bonds between cations and anions together form isolated groups and sheets.
Volume 17.72 Å³/atom. Energy +12.9 meV/atom above DFT's lowest, where the learned potential had +11.0 above its own lowest of these.
On the final k-mesh, 5×4×2, the largest force is 0.283 eV/Å.
It is a metal, with 0.175 states per eV and atom at the Fermi level (0.095 up and 0.080 down), whose weight in the atoms' spheres is 44% Sn p, 18% Mn d, 15% N p, 10% Sn s and 6% Sn d.
The net moment's size is 28.47 μB for the 54 atoms, with N -0.05 to 0.06, Mn 4.05 to 4.16 and Sn -0.04 to 0.06 in the atoms' spheres.
The relaxation and the bands in r²SCAN+rVV10 took 24007 s on 60 CPU cores (AMD EPYC), not counting earlier runs of it.

F2-8, an ordering of polymorph F2, has 54 atoms in the cell that was calculated.
Its relaxation, from the learned potential's structure, with the volume in Å³/atom, the pressure in GPa, the largest force in eV/Å and the energy in meV/atom above the last step's:
17.627 +0.82 0.475 +2.83
17.968 -0.07 0.493 +2.75
17.826 +0.01 0.523 +1.53
17.813 -0.04 0.281 +0.90
17.792 +0.14 0.205 +0.52
17.792 +0.09 0.208 +0.52
18.115 -0.71 0.198 +1.09
17.848 -0.06 0.380 +0.48
17.848 -0.07 0.381 +0.48
17.520 +0.82 0.375 +1.42
17.821 +0.04 0.113 +0.13
17.821 -0.01 0.114 +0.13
17.519 +0.82 0.138 +1.12
17.867 -0.11 0.125 +0.13
17.819 +0.06 0.090 +0.07
17.844 +0.02 0.057 +0.02
17.869 +0.04 0.026 +0.01
17.914 -0.13 0.036 +0.05
17.869 -0.11 0.027 +0.01
17.532 +0.80 0.061 +0.84
17.837 +0.01 0.035 0.00
The relaxation didn't finish. Its last structure:
P1; a 6.796, b 8.845, c 16.711, α 98.2, β 96.5, γ 101.7
Mn 0.616 0.805 0.672
Mn 0.286 0.647 0.509
Mn 0.942 0.611 0.056
Mn 0.119 0.976 0.503
Mn 0.267 0.946 0.045
Mn 0.448 0.306 0.508
Sn 0.612 0.975 0.502
Sn 0.718 0.880 0.846
Sn 0.758 0.936 0.019
Sn 0.748 0.785 0.325
Sn 0.958 0.310 0.506
Sn 0.502 0.171 0.865
Sn 0.133 0.301 0.135
Sn 0.111 0.159 0.328
Sn 0.459 0.142 0.690
Sn 0.827 0.501 0.875
Sn 0.940 0.480 0.329
Sn 0.795 0.480 0.697
Sn 0.164 0.832 0.871
Sn 0.281 0.799 0.328
Sn 0.135 0.813 0.695
Sn 0.052 0.218 0.866
Sn 0.631 0.298 0.135
Sn 0.615 0.165 0.324
Sn 0.961 0.139 0.691
Sn 0.781 0.642 0.511
Sn 0.379 0.553 0.869
Sn 0.480 0.650 0.141
Sn 0.438 0.476 0.339
Sn 0.303 0.485 0.693
H 0.574 0.942 0.143
H 0.326 0.224 0.010
H 0.214 0.472 0.017
H 0.995 0.891 0.141
H 0.828 0.231 0.006
H 0.572 0.463 0.017
N 0.521 0.868 0.088
N 0.662 0.020 0.631
N 0.822 0.849 0.465
N 0.999 0.350 0.636
N 0.332 0.188 0.066
N 0.156 0.187 0.462
N 0.324 0.684 0.636
N 0.187 0.511 0.075
N 0.989 0.524 0.467
N 0.992 0.855 0.080
N 0.161 0.013 0.633
N 0.322 0.852 0.461
N 0.498 0.351 0.636
N 0.832 0.186 0.060
N 0.662 0.188 0.462
N 0.835 0.684 0.640
N 0.655 0.505 0.074
N 0.490 0.520 0.472
Mn has 3 or 4 N at 2.03–2.11 Å; Sn has 0 to 4 N at 2.03–2.30 Å; H–N contacts of 1.03 Å.
By those neighbours, the Mn polyhedra share corners with one another and form isolated groups and chains; the Sn polyhedra share corners with one another and form isolated groups and sheets. All the bonds between cations and anions together form isolated groups and sheets.

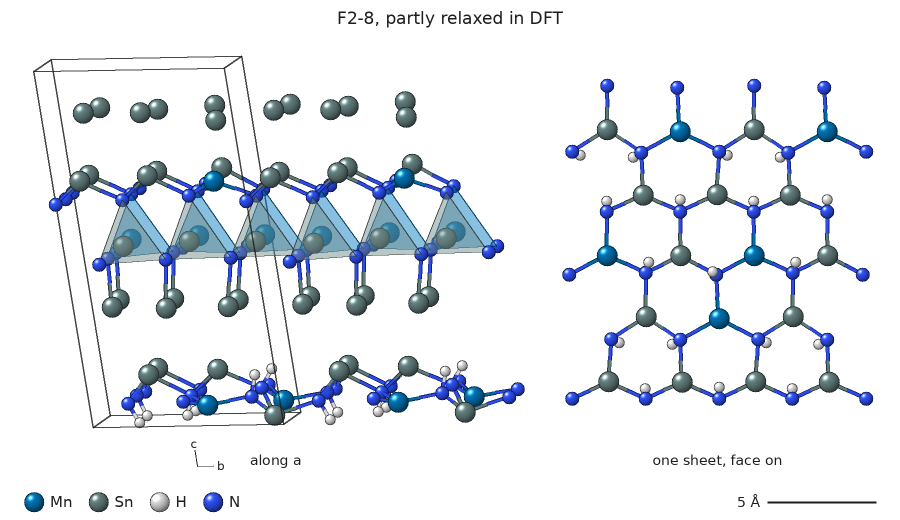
F2-8, partly relaxed in DFT, seen along a (left) and as one sheet, face on (right), with its conventional cell outlined. Polyhedra are drawn round Mn and Sn where four to nine neighbours enclose it.

Volume 17.84 Å³/atom. Energy +11.3 meV/atom above DFT's lowest, where the learned potential had +8.1 above its own lowest of these.
On the final k-mesh, 5×4×2, the largest force is 0.237 eV/Å.
It is a metal, with 0.153 states per eV and atom at the Fermi level (0.085 up and 0.068 down), whose weight in the atoms' spheres is 46% Sn p, 16% Mn d, 15% N p, 11% Sn s and 6% Sn d.
The net moment's size is 28.96 μB for the 54 atoms, with N -0.01 to 0.06, Mn 4.09 to 4.18 and Sn -0.03 to 0.06 in the atoms' spheres.
The relaxation and the bands in r²SCAN+rVV10 took 34140 s on 16 CPU cores (AMD EPYC), not counting earlier runs of it.
The density of states per eV and atom, smeared by 0.1 eV, against the energy in eV from the Fermi level. An orbital's share counts only what lies in the atoms' spheres. Energies with no states are left out. Columns: total, N p, Mn d, Sn s, Sn p, up, down.
-8.0: 0.27 0.05 0.00 0.07 0.01 0.13 0.14
-7.8: 0.24 0.04 0.00 0.06 0.01 0.12 0.12
-7.6: 0.21 0.04 0.00 0.05 0.01 0.11 0.11
-7.4: 0.30 0.07 0.01 0.05 0.02 0.18 0.12
-7.2: 0.40 0.10 0.01 0.06 0.03 0.23 0.17
-7.0: 0.40 0.10 0.01 0.06 0.03 0.19 0.21
-6.8: 0.38 0.10 0.01 0.05 0.03 0.18 0.20
-6.6: 0.34 0.09 0.01 0.05 0.03 0.18 0.17
-6.4: 0.34 0.09 0.01 0.05 0.03 0.20 0.14
-6.2: 0.32 0.08 0.01 0.03 0.03 0.18 0.13
-6.0: 0.37 0.10 0.02 0.04 0.04 0.18 0.19
-5.8: 0.39 0.11 0.02 0.03 0.05 0.21 0.19
-5.6: 0.42 0.13 0.03 0.03 0.05 0.25 0.17
-5.4: 0.40 0.13 0.04 0.02 0.05 0.23 0.17
-5.2: 0.41 0.14 0.04 0.01 0.05 0.22 0.19
-5.0: 0.43 0.15 0.06 0.01 0.04 0.26 0.17
-4.8: 0.59 0.21 0.10 0.01 0.05 0.40 0.19
-4.6: 0.56 0.20 0.10 0.01 0.05 0.39 0.18
-4.4: 0.49 0.18 0.07 0.01 0.05 0.29 0.20
-4.2: 0.54 0.20 0.06 0.01 0.06 0.27 0.27
-4.0: 0.58 0.22 0.07 0.01 0.07 0.26 0.31
-3.8: 0.60 0.22 0.08 0.01 0.07 0.27 0.34
-3.6: 0.56 0.19 0.10 0.01 0.06 0.23 0.33
-3.4: 0.63 0.17 0.17 0.01 0.06 0.30 0.33
-3.2: 0.60 0.14 0.19 0.01 0.07 0.33 0.28
-3.0: 0.41 0.07 0.11 0.01 0.07 0.24 0.17
-2.8: 0.46 0.06 0.14 0.02 0.08 0.30 0.16
-2.6: 0.49 0.06 0.17 0.02 0.08 0.34 0.16
-2.4: 0.43 0.05 0.13 0.02 0.08 0.29 0.13
-2.2: 0.42 0.05 0.10 0.02 0.08 0.27 0.14
-2.0: 0.41 0.06 0.08 0.03 0.08 0.25 0.16
-1.8: 0.37 0.06 0.09 0.02 0.06 0.26 0.11
-1.6: 0.37 0.06 0.09 0.02 0.06 0.27 0.10
-1.4: 0.36 0.05 0.08 0.02 0.06 0.25 0.11
-1.2: 0.31 0.05 0.08 0.02 0.05 0.24 0.08
-1.0: 0.27 0.04 0.07 0.01 0.05 0.21 0.07
-0.8: 0.26 0.04 0.06 0.01 0.05 0.20 0.06
-0.6: 0.21 0.03 0.05 0.01 0.04 0.17 0.04
-0.4: 0.19 0.02 0.04 0.01 0.04 0.12 0.07
-0.2: 0.18 0.02 0.02 0.01 0.04 0.10 0.08
0.0: 0.14 0.01 0.01 0.01 0.04 0.08 0.06
0.2: 0.15 0.01 0.01 0.01 0.04 0.07 0.08
0.4: 0.16 0.01 0.01 0.01 0.04 0.08 0.08
0.6: 0.20 0.02 0.02 0.01 0.05 0.09 0.12
0.8: 0.26 0.02 0.02 0.02 0.06 0.09 0.16
1.0: 0.32 0.03 0.03 0.02 0.06 0.13 0.19
1.2: 0.37 0.03 0.04 0.02 0.07 0.15 0.21
1.4: 0.39 0.03 0.05 0.02 0.08 0.17 0.22
1.6: 0.43 0.04 0.07 0.02 0.08 0.17 0.26
1.8: 0.46 0.03 0.10 0.02 0.08 0.16 0.30
2.0: 0.53 0.04 0.14 0.02 0.08 0.18 0.35
2.2: 0.58 0.04 0.18 0.02 0.09 0.19 0.40
2.4: 0.59 0.04 0.18 0.02 0.09 0.19 0.40
2.6: 0.57 0.04 0.18 0.02 0.09 0.18 0.39
2.8: 0.54 0.04 0.17 0.02 0.09 0.17 0.37
3.0: 0.51 0.04 0.15 0.02 0.09 0.17 0.35
3.2: 0.48 0.04 0.12 0.02 0.08 0.16 0.32
3.4: 0.53 0.05 0.13 0.02 0.10 0.18 0.35
3.6: 0.53 0.05 0.12 0.02 0.11 0.21 0.32
3.8: 0.47 0.04 0.09 0.02 0.11 0.20 0.27
4.0: 0.49 0.05 0.08 0.02 0.12 0.22 0.27
4.2: 0.48 0.05 0.05 0.02 0.13 0.23 0.25
4.4: 0.44 0.05 0.04 0.02 0.12 0.22 0.23
4.6: 0.43 0.05 0.03 0.01 0.11 0.20 0.22
4.8: 0.43 0.05 0.03 0.01 0.11 0.21 0.22
5.0: 0.39 0.05 0.03 0.01 0.10 0.18 0.22

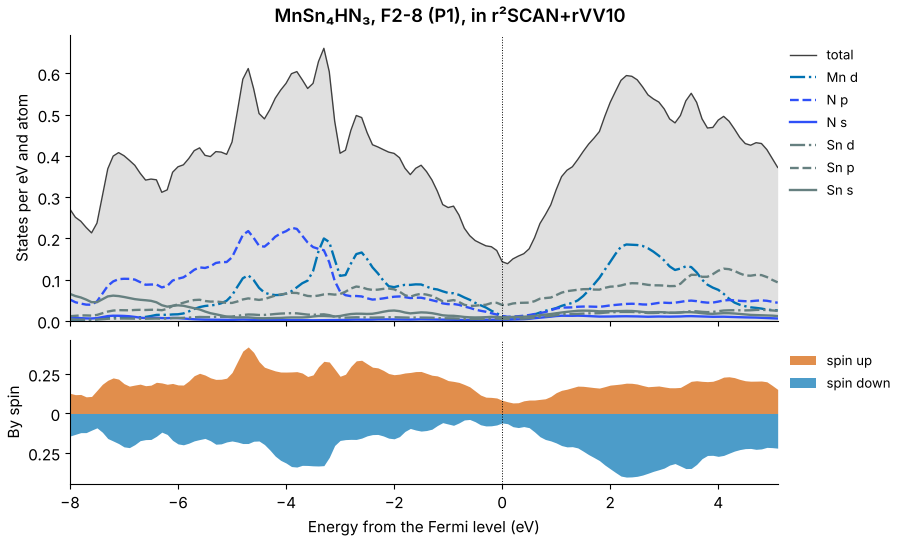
Density of states of F2-8, smeared by 0.1 eV. It is a metal. No bands along a path were calculated for this cell of 54 atoms.

F2-92, an ordering of polymorph F2, has 54 atoms in the cell that was calculated.
The relaxation didn't finish. Its last structure:
P1; a 6.772, b 8.807, c 16.834, α 98.0, β 94.1, γ 102.0
Mn 0.636 0.981 0.507
Mn 0.628 0.804 0.668
Mn 0.967 0.315 0.512
Mn 0.911 0.599 0.044
Mn 0.797 0.477 0.683
Mn 0.801 0.648 0.508
Sn 0.729 0.884 0.846
Sn 0.743 0.934 0.023
Sn 0.792 0.809 0.330
Sn 0.479 0.163 0.863
Sn 0.100 0.298 0.139
Sn 0.143 0.169 0.329
Sn 0.462 0.138 0.690
Sn 0.289 0.642 0.507
Sn 0.839 0.510 0.865
Sn 0.969 0.483 0.334
Sn 0.125 0.977 0.502
Sn 0.169 0.830 0.857
Sn 0.245 0.931 0.033
Sn 0.315 0.798 0.328
Sn 0.107 0.802 0.684
Sn 0.473 0.312 0.512
Sn 0.040 0.218 0.863
Sn 0.608 0.300 0.140
Sn 0.645 0.164 0.335
Sn 0.956 0.147 0.689
Sn 0.394 0.558 0.864
Sn 0.444 0.641 0.147
Sn 0.478 0.482 0.335
Sn 0.295 0.481 0.692
H 0.542 0.945 0.152
H 0.313 0.220 0.016
H 0.198 0.467 0.022
H 0.978 0.881 0.148
H 0.813 0.230 0.011
H 0.546 0.462 0.022
N 0.501 0.870 0.098
N 0.667 0.022 0.632
N 0.838 0.855 0.461
N 0.007 0.352 0.637
N 0.311 0.182 0.071
N 0.180 0.193 0.464
N 0.329 0.683 0.632
N 0.160 0.506 0.078
N 0.001 0.522 0.465
N 0.973 0.851 0.087
N 0.163 0.015 0.628
N 0.342 0.854 0.463
N 0.499 0.349 0.638
N 0.810 0.185 0.064
N 0.678 0.193 0.465
N 0.824 0.674 0.629
N 0.627 0.504 0.078
N 0.507 0.524 0.469
Mn has 3 or 4 N at 2.01–2.17 Å; Sn has 0 to 4 N at 2.04–2.26 Å; H–N contacts of 1.03 Å.
By those neighbours, the Mn polyhedra share corners with one another and form isolated groups and chains; the Sn polyhedra share corners with one another and form isolated groups and sheets. All the bonds between cations and anions together form isolated groups and sheets.
Volume 17.91 Å³/atom. Energy +18.9 meV/atom above DFT's lowest, where the learned potential had +15.2 above its own lowest of these.
On the final k-mesh, 5×4×2, the largest force is 0.217 eV/Å.
It is a metal, with 0.170 states per eV and atom at the Fermi level (0.110 up and 0.060 down), whose weight in the atoms' spheres is 40% Sn p, 22% Mn d, 18% N p, 9% Sn s and 5% Sn d.
The net moment's size is 28.93 μB for the 54 atoms, with Mn 4.02 to 4.22 and Sn -0.07 to 0.06 in the atoms' spheres.
The relaxation and the bands in r²SCAN+rVV10 took 35872 s on 16 CPU cores (AMD EPYC), not counting earlier runs of it.

F3-1, an ordered state of polymorph F2, has 54 atoms in the cell that was calculated.
Its relaxation, from the learned potential's structure, with the volume in Å³/atom, the pressure in GPa, the largest force in eV/Å and the energy in meV/atom above the last step's:
17.626 +0.82 0.458 +2.44
17.964 -0.09 0.470 +2.39
17.964 -0.09 0.471 +2.39
17.639 +0.75 0.464 +2.47
17.964 -0.09 0.471 +2.39
17.964 -0.09 0.471 +2.39
17.640 +0.72 0.461 +2.49
17.774 +0.11 0.150 +0.28
17.892 -0.27 0.299 +0.50
17.793 +0.08 0.121 +0.10
17.793 +0.09 0.120 +0.10
18.131 -0.76 0.135 +0.92
17.815 -0.03 0.128 0.00
The relaxation didn't finish. Its last structure:
P1; a 6.799, b 8.855, c 16.663, α 99.2, β 95.3, γ 101.6
Mn 0.472 0.317 0.506
Mn 0.144 0.983 0.502
Mn 0.249 0.945 0.045
Mn 0.310 0.655 0.509
Mn 0.413 0.605 0.055
Mn 0.634 0.816 0.672
Sn 0.005 0.181 0.863
Sn 0.740 0.927 0.020
Sn 0.291 0.805 0.327
Sn 0.974 0.147 0.689
Sn 0.803 0.649 0.509
Sn 0.889 0.566 0.872
Sn 0.108 0.300 0.134
Sn 0.145 0.162 0.328
Sn 0.810 0.492 0.695
Sn 0.238 0.906 0.869
Sn 0.940 0.647 0.142
Sn 0.471 0.485 0.333
Sn 0.151 0.825 0.693
Sn 0.981 0.315 0.506
Sn 0.557 0.234 0.863
Sn 0.816 0.791 0.324
Sn 0.477 0.155 0.688
Sn 0.331 0.512 0.872
Sn 0.602 0.294 0.133
Sn 0.640 0.172 0.322
Sn 0.317 0.495 0.695
Sn 0.635 0.981 0.500
Sn 0.664 0.836 0.847
Sn 0.979 0.482 0.331
H 0.537 0.886 0.142
H 0.806 0.218 0.006
H 0.045 0.466 0.016
H 0.992 0.940 0.145
H 0.308 0.224 0.005
H 0.687 0.464 0.016
N 0.490 0.850 0.080
N 0.516 0.364 0.635
N 0.687 0.195 0.461
N 0.853 0.695 0.638
N 0.809 0.177 0.060
N 0.515 0.529 0.467
N 0.181 0.024 0.632
N 0.123 0.507 0.074
N 0.849 0.856 0.463
N 0.978 0.865 0.090
N 0.015 0.358 0.636
N 0.183 0.194 0.461
N 0.344 0.692 0.638
N 0.309 0.188 0.061
N 0.016 0.529 0.469
N 0.678 0.028 0.629
N 0.657 0.502 0.074
N 0.348 0.858 0.460
Mn has 3 or 4 N at 2.04–2.11 Å; Sn has 0 to 4 N at 2.03–2.28 Å; H–N contacts of 1.03 Å.
By those neighbours, the Mn polyhedra share corners with one another and form isolated groups and chains; the Sn polyhedra share corners with one another and form isolated groups and sheets. All the bonds between cations and anions together form isolated groups and sheets.

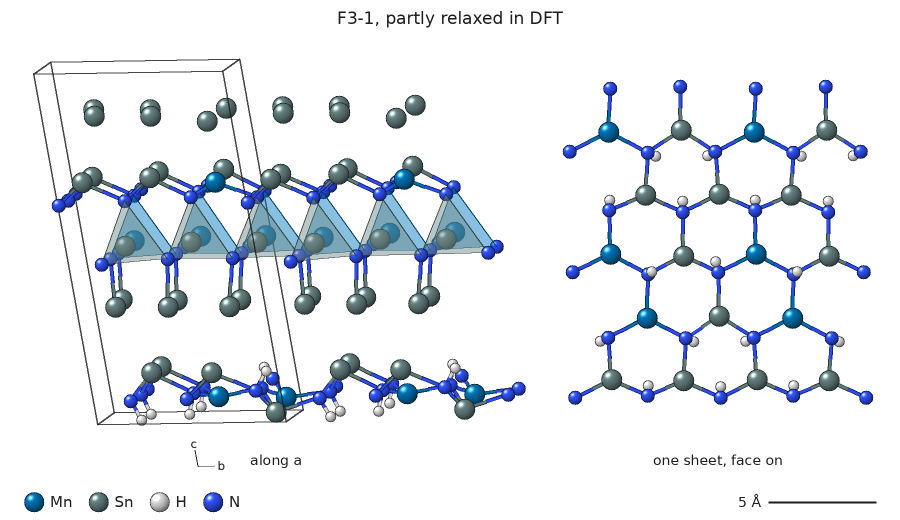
F3-1, partly relaxed in DFT, seen along a (left) and as one sheet, face on (right), with its conventional cell outlined. Polyhedra are drawn round Mn and Sn where four to nine neighbours enclose it.

Volume 17.82 Å³/atom. Energy +9.0 meV/atom above DFT's lowest, where the learned potential had +5.7 above its own lowest of these.
On the final k-mesh, 4×3×2, the largest force is 0.130 eV/Å.
It is a metal, with 0.132 states per eV and atom at the Fermi level (0.071 up and 0.060 down), whose weight in the atoms' spheres is 43% Sn p, 17% Mn d, 16% N p, 11% Sn s and 6% Sn d.
The net moment's size is 29.32 μB for the 54 atoms, with N 0.00 to 0.05, Mn 4.10 to 4.20 and Sn 0.00 to 0.06 in the atoms' spheres.
The relaxation and the bands in r²SCAN+rVV10 took 5551 s on 16 CPU cores (AMD EPYC), not counting earlier runs of it.
The density of states per eV and atom, smeared by 0.1 eV, against the energy in eV from the Fermi level. An orbital's share counts only what lies in the atoms' spheres. Energies with no states are left out. Columns: total, N p, Mn d, Sn s, Sn p, up, down.
-8.0: 0.27 0.05 0.00 0.07 0.01 0.13 0.14
-7.8: 0.25 0.04 0.00 0.06 0.01 0.13 0.12
-7.6: 0.22 0.04 0.00 0.05 0.01 0.11 0.11
-7.4: 0.29 0.06 0.01 0.05 0.02 0.17 0.11
-7.2: 0.39 0.10 0.01 0.06 0.02 0.23 0.16
-7.0: 0.44 0.12 0.01 0.06 0.03 0.21 0.22
-6.8: 0.39 0.10 0.01 0.06 0.03 0.18 0.22
-6.6: 0.37 0.09 0.01 0.06 0.03 0.20 0.17
-6.4: 0.31 0.08 0.01 0.05 0.03 0.14 0.17
-6.2: 0.30 0.08 0.02 0.03 0.03 0.19 0.10
-6.0: 0.35 0.10 0.02 0.03 0.04 0.21 0.14
-5.8: 0.41 0.12 0.02 0.03 0.05 0.20 0.21
-5.6: 0.43 0.13 0.04 0.03 0.05 0.26 0.17
-5.4: 0.41 0.14 0.04 0.02 0.05 0.24 0.17
-5.2: 0.42 0.15 0.05 0.01 0.05 0.23 0.19
-5.0: 0.46 0.16 0.06 0.01 0.05 0.26 0.20
-4.8: 0.57 0.20 0.10 0.01 0.05 0.37 0.20
-4.6: 0.58 0.21 0.10 0.01 0.06 0.39 0.18
-4.4: 0.46 0.17 0.07 0.01 0.05 0.28 0.18
-4.2: 0.53 0.20 0.07 0.01 0.06 0.26 0.27
-4.0: 0.60 0.23 0.08 0.01 0.07 0.30 0.30
-3.8: 0.59 0.21 0.09 0.01 0.06 0.27 0.32
-3.6: 0.53 0.18 0.09 0.01 0.06 0.22 0.32
-3.4: 0.67 0.19 0.19 0.01 0.06 0.33 0.35
-3.2: 0.58 0.14 0.18 0.01 0.06 0.32 0.26
-3.0: 0.38 0.07 0.09 0.01 0.07 0.20 0.18
-2.8: 0.48 0.06 0.14 0.02 0.08 0.31 0.17
-2.6: 0.52 0.06 0.17 0.02 0.09 0.35 0.17
-2.4: 0.44 0.05 0.13 0.02 0.08 0.30 0.14
-2.2: 0.39 0.05 0.09 0.02 0.07 0.26 0.13
-2.0: 0.41 0.06 0.09 0.02 0.08 0.26 0.16
-1.8: 0.37 0.06 0.08 0.02 0.06 0.25 0.12
-1.6: 0.35 0.05 0.08 0.02 0.06 0.24 0.10
-1.4: 0.35 0.05 0.08 0.02 0.06 0.25 0.10
-1.2: 0.34 0.05 0.08 0.02 0.06 0.25 0.09
-1.0: 0.30 0.05 0.08 0.01 0.05 0.24 0.06
-0.8: 0.24 0.04 0.06 0.01 0.04 0.19 0.05
-0.6: 0.19 0.02 0.04 0.01 0.04 0.13 0.07
-0.4: 0.21 0.02 0.04 0.01 0.05 0.13 0.08
-0.2: 0.18 0.02 0.02 0.01 0.04 0.12 0.06
0.0: 0.12 0.01 0.01 0.01 0.03 0.06 0.06
0.2: 0.13 0.01 0.01 0.01 0.03 0.06 0.07
0.4: 0.16 0.01 0.01 0.01 0.04 0.06 0.10
0.6: 0.22 0.02 0.02 0.01 0.06 0.10 0.13
0.8: 0.27 0.02 0.02 0.02 0.06 0.12 0.16
1.0: 0.31 0.03 0.03 0.02 0.06 0.12 0.18
1.2: 0.33 0.03 0.04 0.02 0.06 0.14 0.19
1.4: 0.38 0.03 0.05 0.02 0.07 0.15 0.23
1.6: 0.44 0.04 0.08 0.03 0.08 0.17 0.27
1.8: 0.47 0.04 0.11 0.02 0.08 0.18 0.30
2.0: 0.55 0.04 0.15 0.02 0.09 0.19 0.36
2.2: 0.57 0.04 0.18 0.02 0.09 0.17 0.40
2.4: 0.59 0.04 0.18 0.02 0.09 0.19 0.40
2.6: 0.59 0.04 0.18 0.02 0.09 0.19 0.39
2.8: 0.56 0.04 0.17 0.02 0.09 0.19 0.37
3.0: 0.53 0.04 0.14 0.02 0.10 0.19 0.34
3.2: 0.50 0.04 0.13 0.02 0.09 0.17 0.33
3.4: 0.52 0.05 0.14 0.02 0.09 0.17 0.35
3.6: 0.49 0.05 0.11 0.02 0.10 0.19 0.30
3.8: 0.48 0.05 0.09 0.02 0.11 0.20 0.29
4.0: 0.46 0.05 0.08 0.02 0.11 0.20 0.26
4.2: 0.44 0.05 0.05 0.02 0.11 0.22 0.22
4.4: 0.42 0.05 0.03 0.01 0.11 0.21 0.21
4.6: 0.45 0.05 0.03 0.02 0.12 0.22 0.23
4.8: 0.46 0.05 0.03 0.02 0.13 0.22 0.24

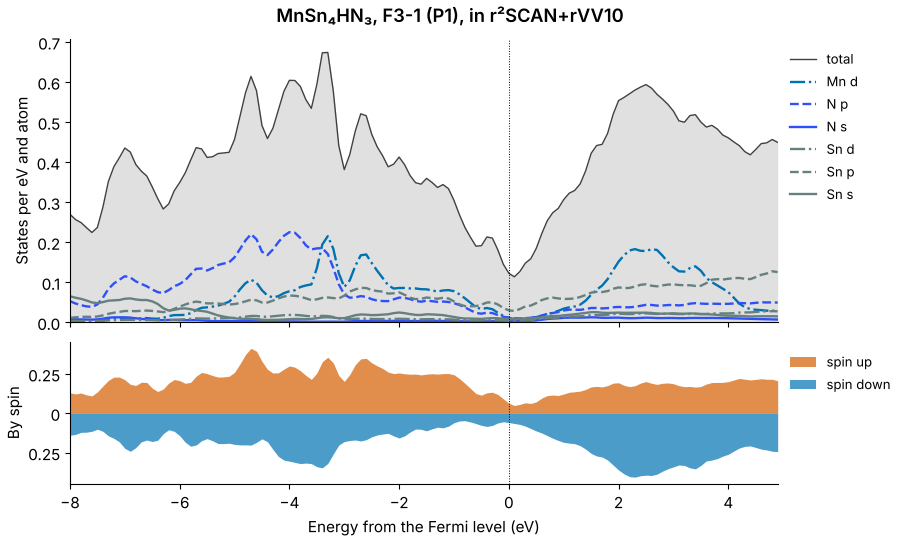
Density of states of F3-1, smeared by 0.1 eV. It is a metal. No bands along a path were calculated for this cell of 54 atoms.

F3-12, an ordering of polymorph F3, has 54 atoms in the cell that was calculated.
The relaxation didn't finish. Its last structure:
P1; a 6.788, b 8.754, c 16.865, α 98.1, β 95.6, γ 101.8
Mn 0.469 0.314 0.508
Mn 0.141 0.810 0.683
Mn 0.249 0.936 0.025
Mn 0.305 0.648 0.514
Mn 0.631 0.981 0.504
Mn 0.626 0.809 0.671
Sn 0.012 0.169 0.859
Sn 0.744 0.924 0.014
Sn 0.298 0.802 0.334
Sn 0.963 0.135 0.688
Sn 0.797 0.647 0.512
Sn 0.883 0.550 0.865
Sn 0.116 0.289 0.129
Sn 0.136 0.165 0.326
Sn 0.804 0.487 0.691
Sn 0.142 0.980 0.506
Sn 0.209 0.878 0.856
Sn 0.956 0.651 0.140
Sn 0.466 0.490 0.338
Sn 0.960 0.310 0.506
Sn 0.553 0.215 0.861
Sn 0.793 0.803 0.330
Sn 0.475 0.143 0.688
Sn 0.337 0.501 0.866
Sn 0.611 0.288 0.127
Sn 0.630 0.160 0.330
Sn 0.309 0.485 0.692
Sn 0.642 0.820 0.844
Sn 0.459 0.650 0.139
Sn 0.963 0.488 0.333
H 0.542 0.943 0.134
H 0.819 0.223 0.001
H 0.137 0.498 0.017
H 0.013 0.944 0.134
H 0.316 0.229 0.002
H 0.640 0.498 0.015
N 0.499 0.863 0.082
N 0.509 0.354 0.634
N 0.670 0.190 0.461
N 0.845 0.690 0.637
N 0.818 0.178 0.054
N 0.507 0.527 0.469
N 0.177 0.021 0.632
N 0.156 0.515 0.079
N 0.846 0.857 0.466
N 0.989 0.863 0.082
N 0.006 0.350 0.634
N 0.173 0.193 0.462
N 0.340 0.685 0.637
N 0.317 0.186 0.056
N 0.010 0.527 0.469
N 0.672 0.020 0.629
N 0.659 0.514 0.077
N 0.343 0.854 0.466
Mn has 3 or 4 N at 2.01–2.13 Å; Sn has 0 to 4 N at 2.03–2.26 Å; H–N contacts of 1.03 Å.
By those neighbours, the Mn polyhedra share corners with one another and form isolated groups and sheets; the Sn polyhedra share corners with one another and form isolated groups and sheets. All the bonds between cations and anions together form isolated groups and sheets.
Volume 17.83 Å³/atom. Energy +13.0 meV/atom above DFT's lowest, where the learned potential had +8.4 above its own lowest of these.
On the final k-mesh, 4×3×2, the largest force is 0.054 eV/Å.
It is a metal, with 0.160 states per eV and atom at the Fermi level (0.110 up and 0.050 down), whose weight in the atoms' spheres is 36% Sn p, 26% Mn d, 20% N p, 8% Sn s and 5% Sn d.
The net moment's size is 28.58 μB for the 54 atoms, with Mn 4.04 to 4.21 and Sn -0.10 to 0.07 in the atoms' spheres.
The relaxation and the bands in r²SCAN+rVV10 took 10329 s on 16 CPU cores (AMD EPYC), not counting earlier runs of it.

F3-175, an ordering of polymorph F3, has 54 atoms in the cell that was calculated.
Its relaxation, from the learned potential's structure, with the volume in Å³/atom, the pressure in GPa, the largest force in eV/Å and the energy in meV/atom above the last step's:
17.792 -0.85 2.037 +36.86
17.453 0.00 2.092 +37.63
17.787 -0.56 1.514 +20.47
17.787 -0.61 1.518 +20.47
17.489 +0.01 1.534 +21.07
17.787 -0.69 1.514 +20.47
17.492 +0.02 1.535 +21.04
17.799 -0.45 0.891 +9.10
17.799 -0.35 0.887 +9.10
18.107 -1.03 0.860 +9.35
17.842 -0.34 0.614 +5.54
17.861 -0.20 0.268 +3.56
17.879 -0.18 0.251 +2.67
17.883 -0.10 0.180 +2.10
17.885 -0.09 0.215 +1.69
17.893 -0.14 0.359 +1.37
17.842 +0.03 0.252 +1.01
17.819 +0.03 0.395 +0.58
17.819 +0.06 0.387 +0.59
18.165 -0.81 0.394 +1.38
17.820 -0.03 0.056 +0.09
17.826 +0.04 0.090 +0.03
17.826 -0.01 0.090 +0.02
18.168 -0.80 0.105 +0.89
17.837 -0.01 0.075 0.00
The relaxation didn't finish. Its last structure:
P1; a 6.750, b 8.782, c 16.882, α 98.0, β 95.6, γ 101.4
Mn 0.798 0.650 0.503
Mn 0.123 0.978 0.502
Mn 0.935 0.616 0.059
Mn 0.121 0.810 0.664
Mn 0.957 0.312 0.507
Mn 0.631 0.973 0.499
Sn 0.460 0.306 0.508
Sn 0.003 0.176 0.860
Sn 0.758 0.941 0.029
Sn 0.299 0.805 0.331
Sn 0.966 0.141 0.685
Sn 0.889 0.557 0.871
Sn 0.127 0.302 0.140
Sn 0.125 0.161 0.333
Sn 0.808 0.490 0.692
Sn 0.226 0.883 0.843
Sn 0.463 0.478 0.332
Sn 0.551 0.218 0.863
Sn 0.260 0.940 0.020
Sn 0.786 0.808 0.335
Sn 0.465 0.137 0.689
Sn 0.286 0.644 0.503
Sn 0.340 0.515 0.866
Sn 0.625 0.307 0.138
Sn 0.628 0.158 0.332
Sn 0.297 0.483 0.691
Sn 0.673 0.837 0.854
Sn 0.463 0.653 0.149
Sn 0.951 0.479 0.331
Sn 0.634 0.810 0.680
H 0.522 0.956 0.150
H 0.829 0.235 0.012
H 0.210 0.472 0.023
H 0.055 0.907 0.147
H 0.325 0.234 0.010
H 0.567 0.479 0.021
N 0.502 0.880 0.096
N 0.506 0.352 0.636
N 0.668 0.187 0.464
N 0.834 0.680 0.627
N 0.830 0.194 0.066
N 0.505 0.522 0.468
N 0.173 0.024 0.628
N 0.178 0.511 0.079
N 0.840 0.856 0.466
N 0.014 0.865 0.086
N 0.003 0.354 0.634
N 0.165 0.190 0.465
N 0.333 0.680 0.629
N 0.328 0.188 0.063
N 0.994 0.520 0.464
N 0.669 0.019 0.625
N 0.646 0.516 0.078
N 0.335 0.858 0.463
Mn has 3 or 4 N at 1.97–2.12 Å; Sn has 0 to 4 N at 2.05–2.27 Å; H–N contacts of 1.03 Å.
By those neighbours, the Mn polyhedra share corners with one another and form isolated groups and sheets; the Sn polyhedra share corners with one another and form isolated groups and sheets. All the bonds between cations and anions together form isolated groups and sheets.

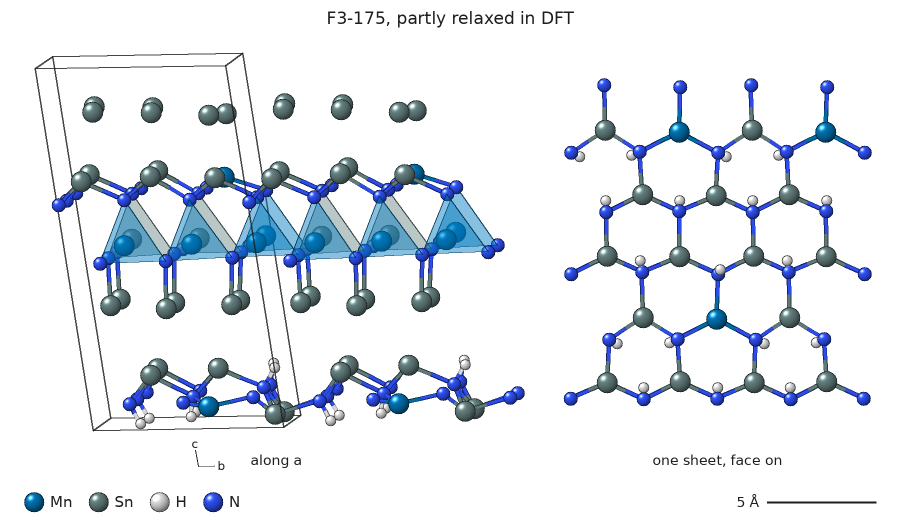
F3-175, partly relaxed in DFT, seen along a (left) and as one sheet, face on (right), with its conventional cell outlined. Polyhedra are drawn round Mn and Sn where four to nine neighbours enclose it.

Volume 17.84 Å³/atom. Energy +11.6 meV/atom above DFT's lowest, where the learned potential had +16.4 above its own lowest of these.
On the final k-mesh, 4×3×2, the largest force is 0.073 eV/Å.
It is a metal, with 0.182 states per eV and atom at the Fermi level (0.111 up and 0.072 down), whose weight in the atoms' spheres is 36% Sn p, 23% Mn d, 18% N p, 11% Sn s and 5% Sn d.
The net moment's size is 28.01 μB for the 54 atoms, with N -0.10 to 0.05, Sn 0.00 to 0.07 and Mn 3.92 to 4.20 in the atoms' spheres.
The relaxation and the bands in r²SCAN+rVV10 took 9412 s on 16 CPU cores (AMD EPYC), not counting earlier runs of it.
The density of states per eV and atom, smeared by 0.1 eV, against the energy in eV from the Fermi level. An orbital's share counts only what lies in the atoms' spheres. Energies with no states are left out. Columns: total, N p, Sn s, Sn p, Mn d, up, down.
-8.0: 0.21 0.04 0.05 0.01 0.00 0.11 0.10
-7.8: 0.30 0.06 0.06 0.02 0.00 0.16 0.14
-7.6: 0.30 0.07 0.04 0.02 0.00 0.14 0.16
-7.4: 0.34 0.08 0.05 0.02 0.01 0.20 0.14
-7.2: 0.34 0.08 0.06 0.02 0.01 0.17 0.17
-7.0: 0.32 0.08 0.05 0.02 0.01 0.16 0.16
-6.8: 0.32 0.08 0.06 0.02 0.01 0.16 0.16
-6.6: 0.31 0.07 0.06 0.02 0.01 0.16 0.15
-6.4: 0.28 0.06 0.05 0.02 0.01 0.14 0.14
-6.2: 0.29 0.08 0.03 0.03 0.02 0.19 0.10
-6.0: 0.37 0.10 0.03 0.04 0.02 0.22 0.15
-5.8: 0.44 0.13 0.03 0.05 0.03 0.25 0.19
-5.6: 0.48 0.15 0.03 0.05 0.04 0.27 0.20
-5.4: 0.49 0.16 0.02 0.05 0.06 0.27 0.22
-5.2: 0.46 0.15 0.01 0.04 0.08 0.29 0.17
-5.0: 0.46 0.16 0.01 0.04 0.08 0.30 0.17
-4.8: 0.55 0.20 0.01 0.05 0.09 0.33 0.22
-4.6: 0.53 0.20 0.01 0.05 0.08 0.31 0.22
-4.4: 0.48 0.18 0.01 0.05 0.07 0.26 0.22
-4.2: 0.56 0.21 0.01 0.06 0.07 0.28 0.28
-4.0: 0.63 0.24 0.01 0.07 0.08 0.28 0.34
-3.8: 0.61 0.22 0.01 0.06 0.09 0.25 0.36
-3.6: 0.59 0.19 0.01 0.06 0.11 0.23 0.36
-3.4: 0.59 0.15 0.01 0.07 0.15 0.30 0.29
-3.2: 0.47 0.10 0.01 0.06 0.13 0.26 0.21
-3.0: 0.50 0.07 0.01 0.08 0.16 0.33 0.17
-2.8: 0.48 0.06 0.02 0.08 0.16 0.33 0.15
-2.6: 0.43 0.06 0.02 0.07 0.12 0.28 0.15
-2.4: 0.42 0.06 0.02 0.08 0.10 0.26 0.16
-2.2: 0.38 0.06 0.02 0.07 0.07 0.23 0.15
-2.0: 0.38 0.06 0.03 0.07 0.07 0.23 0.15
-1.8: 0.36 0.05 0.02 0.06 0.09 0.27 0.09
-1.6: 0.41 0.06 0.02 0.07 0.09 0.28 0.12
-1.4: 0.32 0.05 0.02 0.05 0.08 0.24 0.08
-1.2: 0.24 0.03 0.01 0.04 0.06 0.18 0.06
-1.0: 0.28 0.04 0.02 0.05 0.06 0.19 0.09
-0.8: 0.27 0.04 0.02 0.05 0.06 0.19 0.08
-0.6: 0.21 0.03 0.01 0.04 0.05 0.16 0.04
-0.4: 0.20 0.02 0.01 0.05 0.04 0.13 0.07
-0.2: 0.21 0.02 0.01 0.05 0.03 0.13 0.08
0.0: 0.17 0.02 0.01 0.04 0.02 0.11 0.06
0.2: 0.19 0.02 0.01 0.04 0.03 0.09 0.09
0.4: 0.21 0.02 0.01 0.04 0.03 0.11 0.10
0.6: 0.25 0.03 0.01 0.05 0.03 0.12 0.13
0.8: 0.28 0.02 0.02 0.06 0.03 0.12 0.16
1.0: 0.33 0.03 0.02 0.06 0.04 0.14 0.19
1.2: 0.36 0.03 0.02 0.06 0.05 0.15 0.21
1.4: 0.41 0.03 0.02 0.07 0.07 0.16 0.25
1.6: 0.42 0.03 0.02 0.07 0.09 0.16 0.26
1.8: 0.49 0.04 0.02 0.08 0.13 0.17 0.32
2.0: 0.53 0.04 0.02 0.08 0.16 0.17 0.36
2.2: 0.57 0.04 0.02 0.09 0.19 0.17 0.40
2.4: 0.59 0.04 0.02 0.10 0.19 0.19 0.40
2.6: 0.59 0.04 0.02 0.10 0.18 0.20 0.39
2.8: 0.52 0.04 0.02 0.10 0.14 0.18 0.34
3.0: 0.50 0.04 0.02 0.10 0.13 0.18 0.32
3.2: 0.50 0.04 0.02 0.10 0.12 0.18 0.33
3.4: 0.51 0.05 0.02 0.10 0.13 0.17 0.34
3.6: 0.49 0.05 0.02 0.10 0.11 0.19 0.30
3.8: 0.49 0.05 0.02 0.11 0.09 0.19 0.30
4.0: 0.48 0.05 0.02 0.11 0.08 0.20 0.29
4.2: 0.45 0.05 0.02 0.12 0.05 0.22 0.23
4.4: 0.43 0.05 0.02 0.12 0.03 0.22 0.22
4.6: 0.45 0.05 0.02 0.12 0.03 0.23 0.22
4.8: 0.45 0.05 0.02 0.13 0.02 0.21 0.24

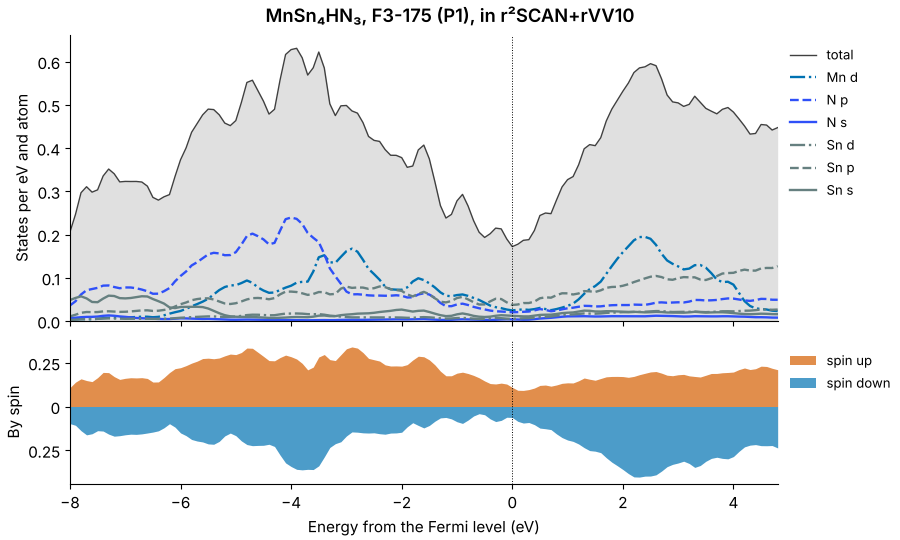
Density of states of F3-175, smeared by 0.1 eV. It is a metal. No bands along a path were calculated for this cell of 54 atoms.

F3-3, an ordered state, has 54 atoms in the cell that was calculated.
Its relaxation, from the learned potential's structure, with the volume in Å³/atom, the pressure in GPa, the largest force in eV/Å and the energy in meV/atom above the last step's:
17.644 +0.83 0.459 +2.81
17.976 -0.02 0.471 +3.00
17.880 -0.23 0.270 +0.62
17.880 -0.27 0.272 +0.62
17.562 +0.58 0.313 +1.47
17.835 +0.06 0.182 +0.27
17.835 +0.02 0.182 +0.27
18.193 -0.90 0.171 +1.28
17.827 +0.05 0.106 +0.16
17.827 +0.05 0.107 +0.16
18.174 -0.82 0.138 +1.18
17.836 -0.02 0.207 +0.26
17.827 +0.06 0.107 +0.16
18.167 -0.80 0.154 +1.18
17.841 -0.04 0.216 +0.26
17.844 -0.01 0.073 0.00
The relaxation didn't finish. Its last structure:
P1; a 6.794, b 8.850, c 16.722, α 98.3, β 96.6, γ 101.6
Mn 0.455 0.309 0.507
Mn 0.778 0.957 0.042
Mn 0.944 0.617 0.057
Mn 0.135 0.806 0.671
Mn 0.291 0.646 0.508
Mn 0.614 0.975 0.503
Sn 0.013 0.177 0.865
Sn 0.276 0.795 0.328
Sn 0.965 0.139 0.690
Sn 0.781 0.645 0.510
Sn 0.907 0.558 0.873
Sn 0.136 0.302 0.135
Sn 0.114 0.168 0.322
Sn 0.803 0.484 0.696
Sn 0.124 0.978 0.501
Sn 0.226 0.882 0.846
Sn 0.446 0.478 0.336
Sn 0.944 0.308 0.505
Sn 0.556 0.219 0.865
Sn 0.267 0.940 0.019
Sn 0.748 0.797 0.325
Sn 0.469 0.145 0.690
Sn 0.348 0.511 0.867
Sn 0.640 0.310 0.134
Sn 0.609 0.155 0.328
Sn 0.305 0.482 0.692
Sn 0.673 0.832 0.869
Sn 0.479 0.659 0.141
Sn 0.931 0.478 0.329
Sn 0.631 0.815 0.694
H 0.529 0.952 0.143
H 0.835 0.241 0.007
H 0.215 0.474 0.020
H 0.071 0.899 0.140
H 0.333 0.232 0.007
H 0.577 0.480 0.016
N 0.511 0.876 0.088
N 0.507 0.352 0.635
N 0.655 0.184 0.461
N 0.834 0.687 0.639
N 0.839 0.201 0.062
N 0.493 0.521 0.469
N 0.170 0.022 0.630
N 0.189 0.514 0.078
N 0.828 0.852 0.465
N 0.021 0.861 0.078
N 0.000 0.351 0.635
N 0.155 0.191 0.461
N 0.342 0.683 0.636
N 0.337 0.189 0.061
N 0.991 0.524 0.468
N 0.666 0.014 0.632
N 0.655 0.518 0.074
N 0.322 0.852 0.460
Mn has 3 or 4 N at 2.03–2.11 Å; Sn has 0 to 4 N at 2.02–2.29 Å; H–N contacts of 1.03 Å.
By those neighbours, the Mn polyhedra share corners with one another and form isolated groups and chains; the Sn polyhedra share corners with one another and form isolated groups and sheets. All the bonds between cations and anions together form isolated groups and sheets.

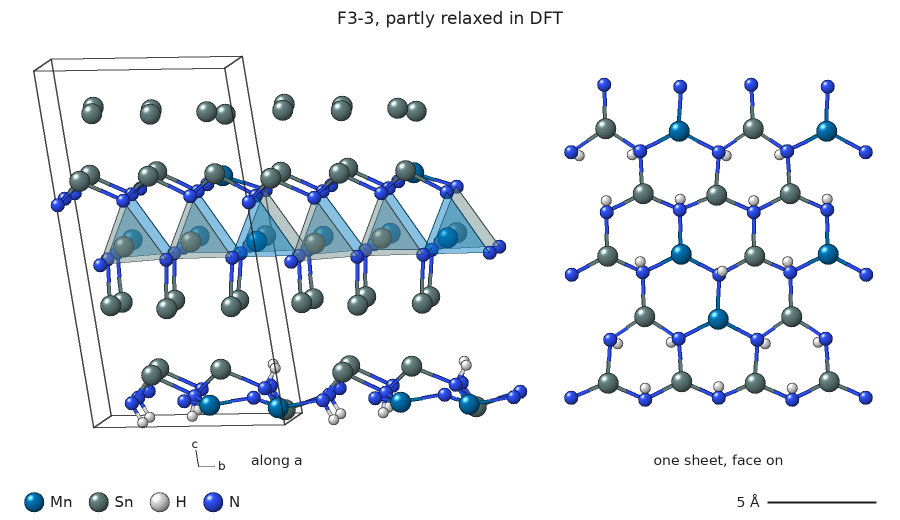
F3-3, partly relaxed in DFT, seen along a (left) and as one sheet, face on (right), with its conventional cell outlined. Polyhedra are drawn round Mn and Sn where four to nine neighbours enclose it.

Volume 17.84 Å³/atom. Energy +10.1 meV/atom above DFT's lowest, where the learned potential had +7.3 above its own lowest of these.
On the final k-mesh, 4×3×2, the largest force is 0.072 eV/Å.
It is a metal, with 0.130 states per eV and atom at the Fermi level (0.070 up and 0.060 down), whose weight in the atoms' spheres is 42% Sn p, 18% Mn d, 16% N p, 11% Sn s and 6% Sn d.
The net moment's size is 29.20 μB for the 54 atoms, with N -0.01 to 0.05, Mn 4.10 to 4.20 and Sn 0.00 to 0.06 in the atoms' spheres.
The relaxation and the bands in r²SCAN+rVV10 took 11547 s on 16 CPU cores (AMD EPYC), not counting earlier runs of it.
The density of states per eV and atom, smeared by 0.1 eV, against the energy in eV from the Fermi level. An orbital's share counts only what lies in the atoms' spheres. Energies with no states are left out. Columns: total, N p, Mn d, Sn s, Sn p, up, down.
-8.0: 0.28 0.06 0.00 0.07 0.01 0.14 0.14
-7.8: 0.24 0.04 0.00 0.06 0.01 0.12 0.13
-7.6: 0.23 0.04 0.00 0.05 0.01 0.13 0.10
-7.4: 0.29 0.06 0.01 0.05 0.02 0.16 0.12
-7.2: 0.41 0.10 0.01 0.06 0.03 0.24 0.17
-7.0: 0.42 0.11 0.01 0.06 0.03 0.20 0.22
-6.8: 0.37 0.10 0.01 0.05 0.03 0.16 0.20
-6.6: 0.36 0.09 0.01 0.06 0.03 0.20 0.16
-6.4: 0.31 0.08 0.01 0.04 0.03 0.13 0.18
-6.2: 0.30 0.08 0.02 0.03 0.03 0.21 0.10
-6.0: 0.37 0.10 0.02 0.04 0.04 0.21 0.16
-5.8: 0.39 0.11 0.02 0.03 0.05 0.18 0.21
-5.6: 0.43 0.13 0.04 0.03 0.05 0.26 0.17
-5.4: 0.42 0.14 0.04 0.02 0.05 0.26 0.16
-5.2: 0.44 0.15 0.05 0.01 0.05 0.24 0.20
-5.0: 0.44 0.16 0.06 0.01 0.04 0.24 0.20
-4.8: 0.57 0.20 0.10 0.01 0.05 0.36 0.21
-4.6: 0.57 0.20 0.10 0.01 0.05 0.39 0.18
-4.4: 0.46 0.17 0.07 0.01 0.05 0.28 0.18
-4.2: 0.53 0.20 0.06 0.01 0.06 0.26 0.27
-4.0: 0.62 0.23 0.08 0.01 0.07 0.31 0.30
-3.8: 0.58 0.21 0.08 0.01 0.06 0.26 0.32
-3.6: 0.57 0.19 0.10 0.01 0.06 0.24 0.33
-3.4: 0.66 0.19 0.19 0.01 0.06 0.31 0.35
-3.2: 0.58 0.14 0.18 0.01 0.06 0.32 0.27
-3.0: 0.40 0.07 0.10 0.01 0.07 0.22 0.18
-2.8: 0.46 0.06 0.14 0.02 0.08 0.31 0.16
-2.6: 0.51 0.06 0.16 0.02 0.09 0.34 0.17
-2.4: 0.44 0.06 0.13 0.02 0.08 0.30 0.13
-2.2: 0.39 0.05 0.09 0.02 0.07 0.25 0.14
-2.0: 0.40 0.06 0.08 0.03 0.07 0.24 0.16
-1.8: 0.38 0.06 0.09 0.02 0.06 0.26 0.12
-1.6: 0.36 0.06 0.09 0.02 0.06 0.26 0.10
-1.4: 0.36 0.05 0.08 0.02 0.06 0.26 0.10
-1.2: 0.34 0.05 0.08 0.02 0.06 0.25 0.10
-1.0: 0.28 0.04 0.07 0.01 0.05 0.23 0.05
-0.8: 0.23 0.04 0.06 0.01 0.04 0.18 0.05
-0.6: 0.19 0.03 0.04 0.01 0.04 0.14 0.06
-0.4: 0.22 0.02 0.04 0.01 0.05 0.13 0.09
-0.2: 0.20 0.02 0.03 0.01 0.05 0.13 0.07
0.0: 0.11 0.01 0.01 0.01 0.03 0.06 0.05
0.2: 0.14 0.01 0.01 0.01 0.04 0.06 0.08
0.4: 0.16 0.01 0.01 0.01 0.04 0.07 0.09
0.6: 0.22 0.02 0.02 0.01 0.06 0.10 0.12
0.8: 0.26 0.02 0.02 0.01 0.06 0.10 0.15
1.0: 0.30 0.03 0.03 0.02 0.06 0.13 0.17
1.2: 0.33 0.03 0.04 0.02 0.06 0.14 0.19
1.4: 0.37 0.03 0.05 0.02 0.07 0.16 0.21
1.6: 0.44 0.04 0.08 0.03 0.08 0.17 0.27
1.8: 0.47 0.04 0.11 0.02 0.08 0.16 0.31
2.0: 0.57 0.04 0.16 0.02 0.09 0.19 0.38
2.2: 0.59 0.04 0.18 0.03 0.09 0.19 0.40
2.4: 0.58 0.04 0.17 0.02 0.09 0.20 0.38
2.6: 0.59 0.04 0.18 0.02 0.09 0.20 0.39
2.8: 0.54 0.04 0.17 0.02 0.09 0.17 0.38
3.0: 0.54 0.04 0.14 0.02 0.10 0.20 0.34
3.2: 0.52 0.05 0.13 0.02 0.10 0.17 0.34
3.4: 0.49 0.05 0.13 0.02 0.09 0.15 0.34
3.6: 0.49 0.05 0.12 0.02 0.10 0.18 0.31
3.8: 0.49 0.05 0.10 0.02 0.11 0.20 0.28
4.0: 0.48 0.05 0.08 0.02 0.11 0.21 0.27
4.2: 0.42 0.04 0.05 0.02 0.11 0.20 0.22
4.4: 0.43 0.05 0.04 0.02 0.11 0.21 0.22
4.6: 0.43 0.05 0.03 0.01 0.12 0.22 0.21
4.8: 0.44 0.05 0.03 0.01 0.12 0.22 0.22

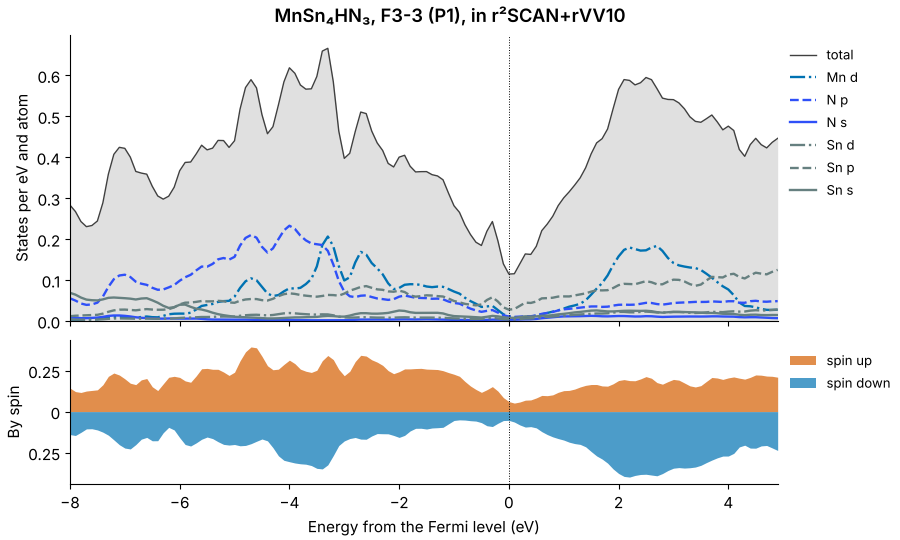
Density of states of F3-3, smeared by 0.1 eV. It is a metal. No bands along a path were calculated for this cell of 54 atoms.
